# Adsorption of small molecules: Zr5Se4Xe12N24Cl12, polymorph S41

The nominal charges in Zr5Se4Xe12N24Cl12 are Zr +4, Se +4, Xe +4, N -3 and Cl -1.

## Set-up

The slabs are cut from polymorph S41, as DFT relaxed it. Its indices are those of the surface energies.

The adsorption energy is E = E_both − E_slab − E_molecule, which is negative where the molecule binds. It bears on how the crystal takes to air, and on its use as a sensor or a catalyst.

The face is (010), on its best cut. It is the upper side of the (010) slab, whose other side differs and isn't searched. It is in a slab of 57 atoms whose surface cell is 10.45 by 13.69 Å at 103.2°, with one molecule in it. The sites are searched in PET-MAD, an open machine-learned potential trained on r²SCAN, with the D3 dispersion correction added. In each try the molecule is turned at random, lowered at a random place until it touches, and relaxed together with 16 of the slab's atoms. Those over 4 Å under the top are held. Water is also started split, as OH and H. A molecule counts as split if its own bonds have changed. After each try the molecule is taken away and the face relaxed again. If that lies over 0.05 eV under the clean face, the molecule has also set off a change of the face, and E_slab is the changed face's energy. A try doesn't count if it gains over 6 eV, if it only swaps an H with the slab, or if the molecule or a piece of it ends over 4.5 Å from the slab.

## The search

PET-MAD returned −335.6267 eV for the clean slab, and the following for the molecules alone.

| Molecule | Energy (eV) | Bonds (Å) |
| --- | --- | --- |
| H₂O | −15.3019 | O–H 0.96, O–H 0.96 |
| CO₂ | −24.7570 | C–O 1.16, C–O 1.16 |
| CO | −16.0395 | O–C 1.13 |
| NH₃ | −20.7768 | N–H 1.01, N–H 1.01, N–H 1.01 |

### H₂O

The contacts are the shortest distance from each of the molecule's elements to the slab, and name the molecule's atom first. The height is its mean above the face's outermost atom.

| Started | Ended | Energy (eV) | E_slab (eV) | Adsorption energy (eV) | Its bonds (Å) | Closest contacts (Å) | Height (Å) | Face's largest move (Å) | Counts |
| --- | --- | --- | --- | --- | --- | --- | --- | --- | --- |
| split | whole | −351.3364 | −335.6267 | −0.408 | O–H 0.97, O–H 0.97 | O–Zr 2.37, H–Cl 2.59 | −0.57 | 0.59 | yes |
| whole | whole | −351.2222 | −335.6267 | −0.294 | O–H 0.96, O–H 0.96 | H–Cl 2.76, O–N 3.25 | −0.36 | 0.59 | yes |
| whole | whole | −351.2168 | −335.6267 | −0.288 | O–H 0.96, O–H 0.96 | H–N 2.94, O–N 3.28 | −0.39 | 0.39 | yes |
| split | whole | −351.2043 | −335.6267 | −0.276 | O–H 0.96, O–H 0.97 | O–Zr 2.26, H–Cl 2.35 | −1.14 | 0.88 | yes |
| whole | whole | −351.1527 | −335.6267 | −0.224 | O–H 0.96, O–H 0.96 | H–Cl 2.53, O–Cl 3.48 | 0.57 | 0.49 | yes |
| whole | whole | −351.1515 | −335.6267 | −0.223 | O–H 0.96, O–H 0.96 | H–Cl 2.97, O–Cl 3.67 | 0.61 | 0.40 | yes |
| whole | whole | −351.1433 | −335.6267 | −0.215 | O–H 0.96, O–H 0.96 | H–N 2.46, O–N 3.41 | 0.48 | 0.43 | yes |
| split | whole | −351.1276 | −335.6267 | −0.199 | O–H 0.96, O–H 0.96 | H–Cl 2.74, O–N 3.17 | −0.13 | 0.28 | yes |
| whole | whole | −351.1269 | −335.6267 | −0.198 | O–H 0.96, O–H 0.96 | H–Cl 2.66, O–N 3.39 | 0.18 | 0.44 | yes |
| whole | whole | −351.1248 | −335.6267 | −0.196 | O–H 0.96, O–H 0.96 | H–Cl 2.78, O–N 3.20 | −0.16 | 0.28 | yes |
| split | whole | −351.1170 | −335.6267 | −0.188 | O–H 0.96, O–H 0.96 | H–N 2.53, O–N 3.02 | −2.99 | 2.27 | yes |
| whole | whole | −351.1078 | −335.6267 | −0.179 | O–H 0.96, O–H 0.96 | H–N 2.65, O–N 3.27 | −0.24 | 0.79 | yes |
| split | whole | −351.1071 | −335.6267 | −0.178 | O–H 0.96, O–H 0.96 | H–Cl 2.79, O–N 3.26 | 0.72 | 0.72 | yes |
| split | whole | −351.1060 | −335.6267 | −0.177 | O–H 0.96, O–H 0.96 | H–Cl 2.91, O–N 3.25 | 0.39 | 0.38 | yes |
| whole | whole | −351.1014 | −335.6267 | −0.173 | O–H 0.96, O–H 0.96 | H–Cl 2.64, O–N 3.30 | 0.49 | 0.43 | yes |
| whole | whole | −351.0985 | −335.6267 | −0.170 | O–H 0.96, O–H 0.96 | H–Cl 2.78, O–Cl 3.53 | 0.88 | 0.37 | yes |
| whole | whole | −351.0972 | −335.6267 | −0.169 | O–H 0.96, O–H 0.96 | H–Cl 2.62, O–N 3.46 | −0.17 | 0.66 | yes |
| split | whole | −351.0923 | −335.6267 | −0.164 | O–H 0.96, O–H 0.96 | H–Cl 2.78, O–Xe 3.50 | −0.09 | 0.78 | yes, though still falling |
| whole | whole | −351.0755 | −335.6267 | −0.147 | O–H 0.96, O–H 0.96 | H–N 2.84, O–N 3.67 | 1.25 | 1.01 | yes |
| whole | whole | −351.0460 | −335.6267 | −0.117 | O–H 0.96, O–H 0.96 | H–N 2.82, O–N 3.17 | 0.31 | 0.75 | yes |
| split | whole | −351.0437 | −335.6267 | −0.115 | O–H 0.96, O–H 0.96 | H–N 2.51, O–N 3.33 | 0.39 | 1.14 | yes |
| whole | whole | −351.0327 | −335.6267 | −0.104 | O–H 0.96, O–H 0.96 | H–N 2.52, O–N 3.27 | 0.93 | 0.63 | yes |
| split | split | −350.9291 | −335.6267 | 0.000 | O–H 0.96 | H–Cl 1.29, O–Zr 1.93 | −1.46 | 2.72 | yes |
| split | split | −348.2449 | −335.6267 | 2.684 | O–H 0.97 | H–N 1.04, O–N 1.40 | −1.82 | 2.13 | yes |
| split | split | −348.0399 | −335.6267 | 2.889 | O–H 0.98 | H–N 1.04, O–N 1.41 | −3.60 | 0.98 | yes |
| split | split | −347.5685 | −335.6267 | 3.360 | O–H 0.97 | H–N 1.03, O–N 1.64 | −2.16 | 0.99 | yes |
| split | split | −347.4091 | −335.6267 | 3.519 | O–H 0.97 | H–N 1.03, O–N 1.58 | −0.20 | 0.71 | yes |
| split | split | −346.9039 | −335.6267 | 4.025 | O–H 0.95 | H–Cl 1.29, O–Cl 2.67 | −1.54 | 0.90 | yes, though still falling |

### CO₂

| Started | Ended | Energy (eV) | E_slab (eV) | Adsorption energy (eV) | Its bonds (Å) | Closest contacts (Å) | Height (Å) | Face's largest move (Å) | Counts |
| --- | --- | --- | --- | --- | --- | --- | --- | --- | --- |
| whole | whole | −360.7270 | −335.6267 | −0.343 | C–O 1.16, C–O 1.16 | C–N 3.24, O–N 3.39 | 0.25 | 0.35 | yes |
| whole | whole | −360.7234 | −335.6267 | −0.340 | C–O 1.16, C–O 1.16 | C–Cl 3.35, O–Cl 3.48 | 1.12 | 0.49 | yes |
| whole | whole | −360.7224 | −335.6267 | −0.339 | C–O 1.16, C–O 1.16 | O–N 3.21, C–Cl 3.40 | 0.25 | 0.22 | yes |
| whole | whole | −360.7140 | −335.6267 | −0.330 | C–O 1.16, C–O 1.16 | C–Cl 3.31, O–Cl 3.46 | 0.71 | 0.60 | yes |
| whole | whole | −360.7001 | −335.6267 | −0.316 | C–O 1.16, C–O 1.16 | O–Cl 3.33, C–Cl 3.40 | 0.53 | 0.59 | yes |
| whole | whole | −360.6969 | −335.6267 | −0.313 | C–O 1.16, C–O 1.16 | C–Cl 3.34, O–N 3.41 | 1.20 | 0.70 | yes |
| whole | whole | −360.6859 | −335.6267 | −0.302 | C–O 1.16, C–O 1.16 | C–N 3.28, O–N 3.29 | 0.68 | 0.55 | yes |
| whole | whole | −360.6811 | −335.6267 | −0.297 | C–O 1.16, C–O 1.16 | O–N 3.12, C–N 3.16 | 0.15 | 0.91 | yes |
| whole | whole | −360.6723 | −335.6267 | −0.289 | C–O 1.16, C–O 1.16 | O–N 3.35, C–Cl 3.60 | −0.15 | 0.45 | yes |
| whole | whole | −360.6496 | −335.6267 | −0.266 | C–O 1.16, C–O 1.16 | C–N 3.04, O–N 3.15 | 0.32 | 0.50 | yes |
| whole | whole | −360.6221 | −335.6267 | −0.238 | C–O 1.16, C–O 1.16 | O–N 3.27, C–N 3.40 | 0.61 | 0.91 | yes |
| whole | whole | −360.6144 | −335.6267 | −0.231 | C–O 1.16, C–O 1.16 | C–N 3.12, O–N 3.15 | 1.08 | 0.59 | yes |
| whole | whole | −360.5981 | −335.6267 | −0.214 | C–O 1.16, C–O 1.16 | O–N 3.14, C–N 3.17 | 2.96 | 0.36 | yes |
| whole | whole | −360.5926 | −335.6267 | −0.209 | C–O 1.16, C–O 1.16 | O–N 3.22, C–N 3.43 | 1.30 | 0.69 | yes |

### CO

| Started | Ended | Energy (eV) | E_slab (eV) | Adsorption energy (eV) | Its bonds (Å) | Closest contacts (Å) | Height (Å) | Face's largest move (Å) | Counts |
| --- | --- | --- | --- | --- | --- | --- | --- | --- | --- |
| whole | whole | −351.8806 | −335.6267 | −0.214 | O–C 1.12 | C–Cl 3.51, O–Cl 3.60 | 0.03 | 0.66 | yes |
| whole | whole | −351.8690 | −335.6267 | −0.203 | O–C 1.12 | C–Cl 3.50, O–Cl 3.56 | 0.32 | 0.34 | yes |
| whole | whole | −351.8568 | −335.6267 | −0.191 | O–C 1.13 | C–N 3.47, O–N 3.49 | 0.75 | 0.52 | yes |
| whole | whole | −351.8528 | −335.6267 | −0.187 | O–C 1.13 | O–N 3.36, C–N 3.37 | 0.15 | 0.40 | yes |
| whole | whole | −351.8477 | −335.6267 | −0.182 | O–C 1.13 | O–Cl 3.43, C–Cl 3.52 | 1.29 | 0.37 | yes |
| whole | whole | −351.8454 | −335.6267 | −0.179 | O–C 1.12 | O–Cl 3.54, C–Cl 3.70 | 1.12 | 0.49 | yes |
| whole | whole | −351.8281 | −335.6267 | −0.162 | O–C 1.13 | C–Cl 3.55, O–Cl 3.75 | 1.07 | 0.51 | yes |
| whole | whole | −351.8277 | −335.6267 | −0.162 | O–C 1.13 | O–N 3.40, C–N 3.50 | 0.05 | 0.36 | yes |
| whole | whole | −351.8087 | −335.6267 | −0.143 | O–C 1.13 | O–N 3.76, C–Xe 4.08 | 0.67 | 0.43 | yes |
| whole | whole | −351.8049 | −335.6267 | −0.139 | O–C 1.13 | C–N 3.32, O–N 3.37 | 1.24 | 0.41 | yes |
| whole | whole | −351.7927 | −335.6267 | −0.127 | O–C 1.13 | C–N 3.74, O–N 4.14 | 3.12 | 0.39 | yes |
| whole | whole | −351.7781 | −335.6267 | −0.112 | O–C 1.13 | C–N 3.43, O–N 3.59 | 1.32 | 0.84 | yes |
| whole | whole | −351.7626 | −335.6267 | −0.096 | O–C 1.13 | O–N 3.24, C–N 3.36 | 0.37 | 0.30 | yes |
| whole | whole | −351.7547 | −335.6267 | −0.089 | O–C 1.13 | O–N 3.32, C–N 3.48 | 0.75 | 0.74 | yes |

### NH₃

| Started | Ended | Energy (eV) | E_slab (eV) | Adsorption energy (eV) | Its bonds (Å) | Closest contacts (Å) | Height (Å) | Face's largest move (Å) | Counts |
| --- | --- | --- | --- | --- | --- | --- | --- | --- | --- |
| whole | whole | −356.7414 | −335.6267 | −0.338 | N–H 1.01, N–H 1.01, N–H 1.01 | H–Cl 2.89, N–N 3.55 | 0.07 | 0.45 | yes |
| whole | whole | −356.7185 | −335.6267 | −0.315 | N–H 1.01, N–H 1.01, N–H 1.01 | H–Cl 3.03, N–Cl 3.49 | −0.18 | 0.42 | yes |
| whole | whole | −356.6695 | −335.6267 | −0.266 | N–H 1.01, N–H 1.01, N–H 1.01 | H–Cl 2.99, N–N 3.27 | 0.72 | 0.89 | yes |
| whole | whole | −356.6595 | −335.6267 | −0.256 | N–H 1.01, N–H 1.01, N–H 1.01 | H–Cl 2.90, N–N 3.33 | −0.17 | 0.36 | yes |
| whole | whole | −356.6499 | −335.6267 | −0.246 | N–H 1.01, N–H 1.01, N–H 1.01 | H–Cl 2.77, N–Cl 3.75 | 0.78 | 1.16 | yes |
| whole | whole | −356.6465 | −335.6267 | −0.243 | N–H 1.01, N–H 1.01, N–H 1.01 | H–Cl 3.30, N–Cl 4.00 | 1.13 | 0.39 | yes |
| whole | whole | −356.6414 | −335.6267 | −0.238 | N–H 1.01, N–H 1.01, N–H 1.01 | H–Cl 3.21, N–Cl 3.70 | 1.18 | 0.47 | yes |
| whole | whole | −356.6330 | −335.6267 | −0.230 | N–H 1.01, N–H 1.01, N–H 1.01 | H–Cl 3.40, N–Cl 4.31 | 1.65 | 1.60 | yes |
| whole | whole | −356.6283 | −335.6267 | −0.225 | N–H 1.01, N–H 1.01, N–H 1.01 | H–Cl 3.10, N–Cl 3.94 | 0.57 | 0.21 | yes |
| whole | whole | −356.6058 | −335.6267 | −0.202 | N–H 1.01, N–H 1.01, N–H 1.01 | H–Cl 3.07, N–Cl 3.98 | 1.61 | 0.49 | yes |
| whole | whole | −356.6032 | −335.6267 | −0.200 | N–H 1.01, N–H 1.01, N–H 1.01 | H–N 2.96, N–N 3.44 | 0.50 | 0.95 | yes |
| whole | whole | −356.5998 | −335.6267 | −0.196 | N–H 1.01, N–H 1.01, N–H 1.01 | H–Cl 2.99, N–Xe 3.80 | 0.33 | 0.28 | yes |
| whole | whole | −356.5887 | −335.6267 | −0.185 | N–H 1.01, N–H 1.01, N–H 1.01 | H–N 3.28, N–N 3.97 | 1.30 | 1.09 | yes |
| whole | whole | −356.5429 | −335.6267 | −0.139 | N–H 1.01, N–H 1.01, N–H 1.01 | H–N 3.06, N–N 3.37 | 1.22 | 1.07 | yes |

For the most strongly bound try, H₂O, E = −351.3364 − (−335.6267) − (−15.3019) = −0.408 eV. The whole search took 6 minutes on a machine with 60 CPU cores.

## The check in DFT

These lowest tries are run as they are in r²SCAN+rVV10, with a dipole correction, a 600 eV cutoff and a 2×1×1 mesh. Forces remain, since DFT relaxes nothing here and the held atoms never moved. For the clean slab VASP printed:

```
       N       E                     dE             d eps       ncg     rms          rms(c)
DAV:   1    -0.783687149649E+03   -0.78369E+03   -0.13034E+01  1096   0.131E+01    0.388E+00
DAV:   2    -0.783491948741E+03    0.19520E+00   -0.57817E-01  1296   0.246E+00    0.239E+00
DAV:   3    -0.783482498606E+03    0.94501E-02   -0.20408E-01  1312   0.113E+00    0.790E-01
DAV:   4    -0.783483125288E+03   -0.62668E-03   -0.19015E-02  1416   0.423E-01    0.272E-01
DAV:   5    -0.783482708375E+03    0.41691E-03   -0.32550E-03  1248   0.159E-01    0.102E-01
DAV:   6    -0.783482703754E+03    0.46216E-05   -0.80384E-04  1240   0.773E-02    0.449E-02
DAV:   7    -0.783482794152E+03   -0.90398E-04   -0.14221E-04   896   0.473E-02    0.162E-02
DAV:   8    -0.783482933468E+03   -0.13932E-03   -0.17255E-04   840   0.378E-02    0.117E-02
DAV:   9    -0.783483084423E+03   -0.15096E-03   -0.61120E-05   720   0.340E-02    0.593E-03
DAV:  10    -0.783483203239E+03   -0.11882E-03   -0.79755E-05   792   0.346E-02    0.420E-03
DAV:  11    -0.783483245281E+03   -0.42043E-04   -0.50320E-05   680   0.308E-02
   1 F= -.78348325E+03 E0= -.78348325E+03  d E =-.290670E-26

  FREE ENERGIE OF THE ION-ELECTRON SYSTEM (eV)
  ---------------------------------------------------
  free  energy   TOTEN  =      -783.48324528 eV

  energy  without entropy=     -783.48324528  energy(sigma->0) =     -783.48324528

 dipolmoment           0.000000      0.000000     -0.001888 electrons x Angstroem
```

With H₂O:

```
       N       E                     dE             d eps       ncg     rms          rms(c)
DAV:   1    -0.799111631387E+03   -0.79911E+03   -0.13277E+01  1136   0.131E+01    0.387E+00
DAV:   2    -0.798913201002E+03    0.19843E+00   -0.62460E-01  1344   0.247E+00    0.240E+00
DAV:   3    -0.798903017843E+03    0.10183E-01   -0.20437E-01  1440   0.118E+00    0.845E-01
DAV:   4    -0.798903799432E+03   -0.78159E-03   -0.19865E-02  1472   0.419E-01    0.278E-01
DAV:   5    -0.798903378680E+03    0.42075E-03   -0.35931E-03  1376   0.175E-01    0.103E-01
DAV:   6    -0.798903372182E+03    0.64977E-05   -0.78930E-04  1280   0.758E-02    0.485E-02
DAV:   7    -0.798903420208E+03   -0.48026E-04   -0.15435E-04   976   0.494E-02
   1 F= -.79890342E+03 E0= -.79890342E+03  d E =-.498848E-12

  FREE ENERGIE OF THE ION-ELECTRON SYSTEM (eV)
  ---------------------------------------------------
  free  energy   TOTEN  =      -798.90342021 eV

  energy  without entropy=     -798.90342021  energy(sigma->0) =     -798.90342021

 dipolmoment           0.000000      0.000000     -0.633740 electrons x Angstroem

 POSITION                                       TOTAL-FORCE (eV/Angst)
 -----------------------------------------------------------------------------------
      2.12409     11.83472     21.09310        -0.024709     -0.019304      0.024803
      2.53324     13.18020     21.76102        -0.041940     -0.022269      0.042791
      0.29313      2.12596      8.01754        -0.514676      0.008897      0.209520
      1.30300      2.16377      7.60012         0.543491      0.006503     -0.244059
      7.75997      4.46367      8.02707        -0.005561     -0.019600     -0.015174
      0.28358      6.76167      9.22000        -0.354932     -0.387777     -0.472867
      7.76173      4.96353      9.00359         0.025884     -0.018927     -0.043464
      0.87141      7.34812      9.93050         0.344540      0.396712      0.392853
      0.07071     11.05867     12.58179        -0.002089      0.089590     -0.094877
      0.23509      9.97551     12.62937         0.062988     -0.219097     -0.041555
     -0.71729      3.61017     12.38009         0.075804     -0.060635      0.006406
      1.88685      7.04452     12.83112         0.041361     -0.023750      0.056250
     -0.03012      2.94868     12.92239        -0.112167      0.115930     -0.037265
      1.46249      6.06965     13.10332        -0.043839      0.014920      0.007100
      2.43301      4.91565     17.09418         0.260775      0.114470     -0.887325
      6.74734     12.82605     17.30157        -0.509177      0.526912     -0.526577
      5.07647      9.71843     17.37081         0.062503     -0.008812      0.002464
      4.61936      8.79505     17.74912        -0.018313      0.028209     -0.019244
      7.36277     12.13792     17.88225         0.531808     -0.552687      0.468564
      2.10568      4.82124     18.13129        -0.261142     -0.049487      0.881137
      1.43286      1.46045     19.45628        -0.224114     -0.531742     -0.564156
     -0.78486      4.60594     19.96934         0.218311     -0.237879     -0.723117
      1.71884      2.20836     20.19924         0.217091      0.524326      0.542214
     -1.09511      4.95346     20.95730        -0.213169      0.253261      0.695571
      5.77816      8.98466     21.31143        -0.341118     -0.576059     -0.428524
      6.26682      9.77799     21.88109         0.342588      0.590613      0.427598
      1.96857     12.78858     21.08172         0.047562      0.001385     -0.024549
      4.26725      0.97909      9.45692        -0.001085     -0.036635     -0.015211
      2.34620      3.85179     10.52300         0.085386     -0.077464      0.099425
      5.80205      3.64479     11.38479        -0.045641     -0.021250      0.038278
      1.77348      0.60060     11.82109         0.007619      0.013472      0.042421
      5.21346      0.33477     12.72067        -0.010522      0.176574     -0.039668
      9.59056      0.00420     14.06347         0.038444      0.009194     -0.024691
      0.25118      2.39964     16.09665         0.044856      0.002509      0.034090
      4.56641      2.09292     17.39960         0.010603     -0.024291      0.210312
      8.01913      1.92751     18.28294        -0.076945      0.006419      0.019670
      0.85935     12.19753     18.55389         0.002205      0.013247     -0.015865
      4.43762     12.14764     19.61907         0.015744      0.028279     -0.049424
      5.66330      2.14164     20.54577         0.000504      0.022913     -0.022728
      3.25589      3.04041     14.01044         0.004963      0.101124      0.097452
      7.00196      2.81051     14.71758        -0.013817      0.012998      0.031528
     -0.29838     12.90747     15.39263        -0.065950      0.069380     -0.093138
      3.44742     12.70974     16.17025        -0.080546      0.235533      0.222853
      3.89935      2.28152     11.36596        -0.008989     -0.033149     -0.072361
      1.44917      1.20956     14.18313        -0.023784      0.003491     -0.082440
      4.91594      1.19658     15.06781         0.210857     -0.199772     -0.118501
      8.38269      1.20727     15.96419        -0.208293     -0.157727      0.071891
      5.81096      0.32451     18.99349         0.067906     -0.017378     -0.154851
      7.71500     10.54230      9.79246         0.012587     -0.002341      0.033273
      4.63275      7.24612      9.82623        -0.012513     -0.011928      0.018736
      8.29710      0.57537     10.24721        -0.026448      0.009805      0.057347
      8.18803      6.93309     12.03014         0.029909     -0.012833      0.000130
      4.16902     10.34855     12.90795        -0.012979     -0.021738     -0.041204
      5.12333      6.52048     14.71680        -0.050749     -0.013640      0.020964
      7.82077      9.77123     14.81073        -0.070267      0.011570      0.112780
     -1.27910      5.92887     16.01254         0.025428      0.002067      0.024799
      1.37460      9.19064     16.01768         0.046187     -0.039887      0.013216
     -1.63091      8.91122     19.00955        -0.019559     -0.017140     -0.010578
      5.92865      5.61377     18.92107         0.019249      0.001056     -0.021986
      2.20583      8.18962     20.53776        -0.002120      0.023839     -0.021037
 -----------------------------------------------------------------------------------
    total drift:                                0.025002      0.008868      0.006573
```

For H₂O alone:

```
  FREE ENERGIE OF THE ION-ELECTRON SYSTEM (eV)
  ---------------------------------------------------
  free  energy   TOTEN  =       -15.06444121 eV

  energy  without entropy=      -15.06444121  energy(sigma->0) =      -15.06444121
```

So E = −798.9034 − (−783.4832) − (−15.0644) = −0.356 eV, against PET-MAD's −0.408. The largest force on the molecule's atoms is 0.06 eV/Å.

With CO₂:

```
       N       E                     dE             d eps       ncg     rms          rms(c)
DAV:   1    -0.809055905085E+03   -0.80906E+03   -0.13366E+01  1168   0.135E+01    0.392E+00
DAV:   2    -0.808841071698E+03    0.21483E+00   -0.62925E-01  1360   0.259E+00    0.241E+00
DAV:   3    -0.808832469312E+03    0.86024E-02   -0.21123E-01  1424   0.113E+00    0.871E-01
DAV:   4    -0.808833371518E+03   -0.90221E-03   -0.20902E-02  1560   0.433E-01    0.277E-01
DAV:   5    -0.808832958887E+03    0.41263E-03   -0.33773E-03  1368   0.159E-01    0.105E-01
DAV:   6    -0.808832949755E+03    0.91319E-05   -0.81951E-04  1328   0.776E-02    0.466E-02
DAV:   7    -0.808833039686E+03   -0.89931E-04   -0.16087E-04   952   0.496E-02    0.178E-02
DAV:   8    -0.808833188077E+03   -0.14839E-03   -0.18837E-04   896   0.392E-02    0.133E-02
DAV:   9    -0.808833343187E+03   -0.15511E-03   -0.55875E-05   752   0.348E-02    0.661E-03
DAV:  10    -0.808833495166E+03   -0.15198E-03   -0.11003E-04   888   0.354E-02    0.551E-03
DAV:  11    -0.808833527064E+03   -0.31898E-04   -0.52094E-05   664   0.280E-02
   1 F= -.80883353E+03 E0= -.80883353E+03  d E =-.118242E-14

  FREE ENERGIE OF THE ION-ELECTRON SYSTEM (eV)
  ---------------------------------------------------
  free  energy   TOTEN  =      -808.83352706 eV

  energy  without entropy=     -808.83352706  energy(sigma->0) =     -808.83352706

 dipolmoment           0.000000      0.000000      0.006015 electrons x Angstroem

 POSITION                                       TOTAL-FORCE (eV/Angst)
 -----------------------------------------------------------------------------------
      8.37903      2.40615     22.27138        -0.007861      0.011648      0.011250
      0.29313      2.12596      8.01754        -0.516011      0.008686      0.209970
      1.30300      2.16377      7.60012         0.544026      0.006443     -0.245514
      7.75997      4.46367      8.02707        -0.005577     -0.019256     -0.015157
      0.28358      6.76167      9.22000        -0.354999     -0.388501     -0.473314
      7.76173      4.96353      9.00359         0.025238     -0.019102     -0.041470
      0.87141      7.34812      9.93050         0.345785      0.398361      0.393163
      0.07071     11.05867     12.58179        -0.000368      0.087083     -0.093113
      0.23509      9.97551     12.62937         0.062865     -0.218020     -0.044581
     -0.71729      3.61017     12.38009         0.077902     -0.062345      0.008795
      1.88685      7.04452     12.83112         0.041083     -0.021414      0.055988
     -0.03012      2.94868     12.92239        -0.108617      0.116783     -0.033888
      1.46249      6.06965     13.10332        -0.042636      0.011642      0.006582
      2.43301      4.91565     17.09418         0.187925      0.084056     -0.852769
      6.74734     12.82605     17.30157        -0.493444      0.492331     -0.512662
      5.07647      9.71843     17.37081         0.036340     -0.010116      0.021619
      4.61936      8.79505     17.74912         0.018411     -0.000282     -0.019070
      7.28177     12.15818     17.97858         0.454421     -0.527215      0.512147
      2.17825      4.84928     18.15400        -0.180332     -0.013664      0.844640
      1.30193      1.49780     19.34581        -0.347525     -0.466810     -0.505220
     -0.52098      4.70622     20.16780         0.186331     -0.334869     -0.731683
      1.79663      2.16590     20.05437         0.344907      0.456926      0.511203
     -0.81514      5.16393     21.11499        -0.196603      0.354274      0.685537
      5.88148      9.13711     21.34044        -0.380892     -0.457331     -0.501437
      6.43470      9.78292     22.02588         0.375499      0.466850      0.495395
      9.04218      1.75490     21.57632         0.112956     -0.127164     -0.145642
      7.72684      3.06398     22.96681        -0.113386      0.108910      0.117860
      4.26725      0.97909      9.45692        -0.001378     -0.035827     -0.008094
      2.34620      3.85179     10.52300         0.093974     -0.087549      0.105489
      5.80205      3.64479     11.38479        -0.051175     -0.028841      0.041734
      1.77348      0.60060     11.82109         0.009151      0.013840      0.051769
      5.21346      0.33477     12.72067        -0.000500      0.172472     -0.019561
      9.59056      0.00420     14.06347         0.012698      0.016199     -0.020768
      0.25118      2.39964     16.09665         0.004554     -0.007436      0.007796
      4.56641      2.09292     17.39960        -0.015095      0.031723      0.091383
      8.00939      1.92280     18.28589        -0.051488      0.024877      0.062960
      0.87178     12.19730     18.82536        -0.007219      0.048584      0.012666
      4.28261     12.05709     19.72664         0.014534      0.045808     -0.005951
      5.49326      1.63510     20.70125        -0.029592      0.081207      0.088531
      3.25589      3.04041     14.01044         0.023024      0.077410      0.105479
      7.00196      2.81051     14.71758         0.015900     -0.028145      0.049300
     -0.29838     12.90747     15.39263        -0.018288      0.047821      0.004352
      3.44742     12.70974     16.17025        -0.064935      0.048132      0.081408
      3.89935      2.28152     11.36596        -0.017552     -0.018211     -0.081588
      1.44917      1.20956     14.18313        -0.039010      0.021796     -0.075994
      4.91594      1.19658     15.06781         0.053492     -0.082344     -0.126540
      8.38269      1.20727     15.96419        -0.021156     -0.041327      0.025594
      5.87575      0.27120     18.84604         0.104301     -0.118600     -0.269932
      7.71500     10.54230      9.79246         0.012992     -0.001340      0.032442
      4.63275      7.24612      9.82623        -0.012429     -0.012308      0.018187
      8.29710      0.57537     10.24721        -0.026987      0.010478      0.057409
      8.18803      6.93309     12.03014         0.030691     -0.013497     -0.001186
      4.16902     10.34855     12.90795        -0.013918     -0.020216     -0.041757
      5.12333      6.52048     14.71680        -0.048367     -0.022768      0.039011
      7.82077      9.77123     14.81073        -0.070389      0.018894      0.115375
     -1.27910      5.92887     16.01254         0.018439     -0.001124      0.040752
      1.37460      9.19064     16.01768         0.049462     -0.019626      0.024292
     -1.58810      8.95463     19.00767        -0.031047     -0.033798     -0.013057
      5.99075      5.53033     19.19501         0.010559     -0.019771     -0.022704
      2.23519      8.36954     20.62524         0.001316     -0.004418     -0.027427
 -----------------------------------------------------------------------------------
    total drift:                                0.021842      0.007910     -0.011816
```

For CO₂ alone:

```
  FREE ENERGIE OF THE ION-ELECTRON SYSTEM (eV)
  ---------------------------------------------------
  free  energy   TOTEN  =       -25.19075556 eV

  energy  without entropy=      -25.19075556  energy(sigma->0) =      -25.19075556
```

So E = −808.8335 − (−783.4832) − (−25.1908) = −0.160 eV, against PET-MAD's −0.343. The largest force on the molecule's atoms is 0.22 eV/Å.

With NH₃:

```
       N       E                     dE             d eps       ncg     rms          rms(c)
DAV:   1    -0.804032967155E+03   -0.80403E+03   -0.13145E+01  1128   0.131E+01    0.387E+00
DAV:   2    -0.803846931608E+03    0.18604E+00   -0.60201E-01  1336   0.237E+00    0.241E+00
DAV:   3    -0.803836611366E+03    0.10320E-01   -0.19217E-01  1360   0.109E+00    0.826E-01
DAV:   4    -0.803837926626E+03   -0.13153E-02   -0.18796E-02  1552   0.385E-01    0.268E-01
DAV:   5    -0.803837542925E+03    0.38370E-03   -0.30814E-03  1344   0.146E-01    0.101E-01
DAV:   6    -0.803837505379E+03    0.37545E-04   -0.64382E-04  1272   0.711E-02    0.400E-02
DAV:   7    -0.803837598695E+03   -0.93316E-04   -0.15677E-04   928   0.437E-02    0.178E-02
DAV:   8    -0.803837764936E+03   -0.16624E-03   -0.14891E-04   896   0.400E-02    0.106E-02
DAV:   9    -0.803837905556E+03   -0.14062E-03   -0.84368E-05   824   0.368E-02    0.592E-03
DAV:  10    -0.803838021312E+03   -0.11576E-03   -0.87778E-05   760   0.352E-02    0.399E-03
DAV:  11    -0.803838071815E+03   -0.50504E-04   -0.47488E-05   696   0.308E-02
   1 F= -.80383807E+03 E0= -.80383807E+03  d E =-.545331E-24

  FREE ENERGIE OF THE ION-ELECTRON SYSTEM (eV)
  ---------------------------------------------------
  free  energy   TOTEN  =      -803.83807182 eV

  energy  without entropy=     -803.83807182  energy(sigma->0) =     -803.83807182

 dipolmoment           0.000000      0.000000     -0.126511 electrons x Angstroem

 POSITION                                       TOTAL-FORCE (eV/Angst)
 -----------------------------------------------------------------------------------
      9.52564      0.61525     22.64929        -0.046823      0.017660     -0.038982
      8.33159      0.73673     21.54672        -0.002675     -0.016286      0.054749
      8.81644      2.05298     22.36964        -0.029318     -0.026861      0.017799
      0.29313      2.12596      8.01754        -0.515714      0.008505      0.210433
      1.30300      2.16377      7.60012         0.543579      0.006384     -0.243241
      7.75997      4.46367      8.02707        -0.005252     -0.019498     -0.015086
      0.28358      6.76167      9.22000        -0.355243     -0.388652     -0.472523
      7.76173      4.96353      9.00359         0.025431     -0.019108     -0.041289
      0.87141      7.34812      9.93050         0.345598      0.398375      0.393996
      0.07071     11.05867     12.58179        -0.000235      0.086978     -0.092765
      0.23509      9.97551     12.62937         0.062917     -0.217987     -0.044385
     -0.71729      3.61017     12.38009         0.077895     -0.062487      0.009119
      1.88685      7.04452     12.83112         0.040840     -0.021160      0.056809
     -0.03012      2.94868     12.92239        -0.108230      0.116916     -0.034462
      1.46249      6.06965     13.10332        -0.042219      0.012100      0.007056
      2.43301      4.91565     17.09418         0.258853      0.090110     -0.902335
      6.74734     12.82605     17.30157        -0.481743      0.483365     -0.496336
      5.07647      9.71843     17.37081         0.034218     -0.013411      0.019752
      4.61936      8.79505     17.74912         0.012812      0.003107     -0.013624
      7.27343     12.14399     17.97113         0.439198     -0.513424      0.505871
      2.11845      4.84323     18.13698        -0.257876     -0.020837      0.899658
      1.21464      1.53391     19.43330        -0.409237     -0.437109     -0.480940
     -0.62864      4.60068     20.33524         0.200073     -0.277756     -0.673834
      1.82809      2.15755     20.08735         0.412400      0.421362      0.462011
     -0.95519      5.02717     21.28659        -0.210376      0.273921      0.629881
      5.81608      8.97257     21.32430        -0.443476     -0.424118     -0.578933
      6.41856      9.52579     22.04749         0.443322      0.444260      0.574347
      9.14883      1.20869     21.91762         0.064634      0.037126     -0.060298
      4.26725      0.97909      9.45692        -0.001441     -0.035685     -0.007475
      2.34620      3.85179     10.52300         0.094401     -0.088036      0.106181
      5.80205      3.64479     11.38479        -0.051479     -0.029174      0.042348
      1.77348      0.60060     11.82109         0.009030      0.013526      0.051154
      5.21346      0.33477     12.72067         0.000874      0.172797     -0.016917
      9.59056      0.00420     14.06347         0.002810      0.014345     -0.018077
      0.25118      2.39964     16.09665        -0.005473     -0.015950      0.007068
      4.56641      2.09292     17.39960        -0.043910      0.048784      0.068168
      8.00749      1.89598     18.30219        -0.043734      0.004051     -0.023921
      0.83971     12.20299     18.82705         0.002931      0.046277     -0.015674
      4.23649     12.02901     19.73735         0.017755      0.062812     -0.034651
      5.48772      1.62285     20.69953         0.020978      0.003733     -0.017839
      3.25589      3.04041     14.01044         0.026360      0.076089      0.108725
      7.00196      2.81051     14.71758         0.012779     -0.025578      0.058967
     -0.29838     12.90747     15.39263        -0.012609      0.050301      0.000585
      3.44742     12.70974     16.17025        -0.090926      0.010973      0.059463
      3.89935      2.28152     11.36596        -0.018372     -0.016991     -0.082539
      1.44917      1.20956     14.18313        -0.043794      0.028253     -0.067755
      4.91594      1.19658     15.06781         0.039222     -0.080532     -0.154868
      8.38269      1.20727     15.96419         0.014118     -0.008882      0.143618
      5.85362      0.26463     18.82572         0.096431     -0.066886     -0.069485
      7.71500     10.54230      9.79246         0.012749     -0.001142      0.033031
      4.63275      7.24612      9.82623        -0.012507     -0.012104      0.018828
      8.29710      0.57537     10.24721        -0.026943      0.010577      0.057726
      8.18803      6.93309     12.03014         0.030466     -0.013105     -0.000615
      4.16902     10.34855     12.90795        -0.013850     -0.020440     -0.041331
      5.12333      6.52048     14.71680        -0.048417     -0.021202      0.035815
      7.82077      9.77123     14.81073        -0.070369      0.018124      0.115555
     -1.27910      5.92887     16.01254         0.018965     -0.000888      0.034986
      1.37460      9.19064     16.01768         0.044265     -0.019539      0.030355
     -1.62849      8.92876     19.01288        -0.019692     -0.029145     -0.018399
      5.96863      5.49912     19.09908         0.011318     -0.012928     -0.020977
      2.19247      8.36785     20.65678        -0.005291     -0.003911     -0.034498
 -----------------------------------------------------------------------------------
    total drift:                                0.025691      0.000116     -0.023512
```

For NH₃ alone:

```
  FREE ENERGIE OF THE ION-ELECTRON SYSTEM (eV)
  ---------------------------------------------------
  free  energy   TOTEN  =       -20.19720939 eV

  energy  without entropy=      -20.19720939  energy(sigma->0) =      -20.19720939
```

So E = −803.8381 − (−783.4832) − (−20.1972) = −0.158 eV, against PET-MAD's −0.338. The largest force on the molecule's atoms is 0.10 eV/Å.

With H₂O, split:

```
       N       E                     dE             d eps       ncg     rms          rms(c)
DAV:   1    -0.798608279137E+03   -0.79861E+03   -0.13217E+01  1168   0.131E+01    0.391E+00
DAV:   2    -0.798426987583E+03    0.18129E+00   -0.57118E-01  1408   0.244E+00    0.240E+00
DAV:   3    -0.798417466682E+03    0.95209E-02   -0.20022E-01  1368   0.109E+00    0.751E-01
DAV:   4    -0.798418405192E+03   -0.93851E-03   -0.16689E-02  1496   0.455E-01    0.250E-01
DAV:   5    -0.798418159522E+03    0.24567E-03   -0.29655E-03  1360   0.151E-01    0.106E-01
DAV:   6    -0.798418173871E+03   -0.14349E-04   -0.72109E-04  1368   0.808E-02    0.409E-02
DAV:   7    -0.798418267606E+03   -0.93735E-04   -0.12170E-04   864   0.427E-02    0.186E-02
DAV:   8    -0.798418407736E+03   -0.14013E-03   -0.11147E-04   832   0.381E-02    0.999E-03
DAV:   9    -0.798418548402E+03   -0.14067E-03   -0.88360E-05   832   0.376E-02    0.589E-03
DAV:  10    -0.798418646993E+03   -0.98590E-04   -0.72488E-05   704   0.333E-02    0.416E-03
DAV:  11    -0.798418728010E+03   -0.81018E-04   -0.52417E-05   720   0.326E-02    0.231E-03
DAV:  12    -0.798418773658E+03   -0.45648E-04   -0.38762E-05   680   0.259E-02
   1 F= -.79841877E+03 E0= -.79841877E+03  d E =-.848759E-36

  FREE ENERGIE OF THE ION-ELECTRON SYSTEM (eV)
  ---------------------------------------------------
  free  energy   TOTEN  =      -798.41877366 eV

  energy  without entropy=     -798.41877366  energy(sigma->0) =     -798.41877366

 dipolmoment           0.000000      0.000000     -0.015552 electrons x Angstroem

 POSITION                                       TOTAL-FORCE (eV/Angst)
 -----------------------------------------------------------------------------------
      6.11561      1.40219     21.18611         0.086910      0.022342      0.111410
      4.72708      2.83183     21.40580        -0.045104      0.114215      0.061228
      0.29313      2.12596      8.01754        -0.516306      0.008458      0.210226
      1.30300      2.16377      7.60012         0.543629      0.006313     -0.244927
      7.75997      4.46367      8.02707        -0.005588     -0.019404     -0.015418
      0.28358      6.76167      9.22000        -0.354900     -0.388671     -0.473049
      7.76173      4.96353      9.00359         0.025211     -0.019076     -0.041448
      0.87141      7.34812      9.93050         0.345753      0.398239      0.393539
      0.07071     11.05867     12.58179         0.000020      0.087067     -0.093070
      0.23509      9.97551     12.62937         0.063058     -0.217670     -0.045453
     -0.71729      3.61017     12.38009         0.077517     -0.062960      0.008103
      1.88685      7.04452     12.83112         0.041084     -0.020963      0.054781
     -0.03012      2.94868     12.92239        -0.108928      0.116690     -0.034316
      1.46249      6.06965     13.10332        -0.042339      0.011072      0.006902
      2.43301      4.91565     17.09418         0.334283      0.015231     -0.853835
      6.74734     12.82605     17.30157        -0.492614      0.496083     -0.514204
      5.07647      9.71843     17.37081         0.031642     -0.010443      0.032027
      4.61936      8.79505     17.74912         0.013258      0.004831     -0.015226
      7.28150     12.15416     17.97485         0.458188     -0.529047      0.528780
      2.03155      4.93305     18.10931        -0.320600      0.041952      0.854045
      1.48426      1.58048     19.36464        -0.375862     -0.471645     -0.520184
     -0.66797      4.60789     20.23912         0.226955     -0.467778     -0.567908
      1.95935      2.24550     20.08934         0.368715      0.452415      0.509152
     -1.00978      5.27389     21.03472        -0.222799      0.475413      0.537826
      5.71987      9.16909     21.13803        -0.393585     -0.399322     -0.542567
      6.31353      9.71645     21.87344         0.404588      0.398565      0.545697
      5.58157      1.38648     20.38764        -0.010688      0.005545      0.013115
      4.26725      0.97909      9.45692        -0.001451     -0.035664     -0.006832
      2.34620      3.85179     10.52300         0.093263     -0.087172      0.106651
      5.80205      3.64479     11.38479        -0.051801     -0.028833      0.042165
      1.77348      0.60060     11.82109         0.009078      0.013736      0.052488
      5.21346      0.33477     12.72067        -0.002827      0.177209     -0.008724
      9.59056      0.00420     14.06347         0.011976      0.022148     -0.016417
      0.25118      2.39964     16.09665         0.006530     -0.008346      0.013292
      4.56641      2.09292     17.39960        -0.062455      0.087628      0.157958
      8.01139      1.91141     18.29678        -0.051076     -0.001814      0.007427
      0.78926     12.21280     18.86928         0.023673      0.043161     -0.031309
      4.24085     12.07010     19.78598         0.006579      0.045952     -0.061266
      4.76681      3.59108     22.45361        -0.034341     -0.035045     -0.053825
      3.25589      3.04041     14.01044         0.024203      0.080246      0.111427
      7.00196      2.81051     14.71758         0.007791     -0.021345      0.055668
     -0.29838     12.90747     15.39263        -0.016636      0.051471      0.004901
      3.44742     12.70974     16.17025        -0.044147      0.026327     -0.029222
      3.89935      2.28152     11.36596        -0.016314     -0.020140     -0.082997
      1.44917      1.20956     14.18313        -0.037445      0.017911     -0.081055
      4.91594      1.19658     15.06781         0.084447     -0.138735     -0.214266
      8.38269      1.20727     15.96419        -0.054951     -0.055157      0.097438
      5.82748      0.26070     18.83890         0.069207     -0.086998     -0.154804
      7.71500     10.54230      9.79246         0.012689     -0.001676      0.032647
      4.63275      7.24612      9.82623        -0.012246     -0.012020      0.018922
      8.29710      0.57537     10.24721        -0.026714      0.010044      0.057378
      8.18803      6.93309     12.03014         0.030536     -0.012591     -0.000517
      4.16902     10.34855     12.90795        -0.013372     -0.021810     -0.044118
      5.12333      6.52048     14.71680        -0.048530     -0.020339      0.034524
      7.82077      9.77123     14.81073        -0.070324      0.017276      0.115968
     -1.27910      5.92887     16.01254         0.014750      0.002331      0.035572
      1.37460      9.19064     16.01768         0.046257     -0.020334      0.028069
     -1.59026      8.94408     19.02204        -0.025767     -0.037790     -0.019291
      5.97247      5.45129     19.08471         0.002013      0.011686     -0.039797
      2.19575      8.08908     20.65689        -0.004094     -0.008769     -0.033279
 -----------------------------------------------------------------------------------
    total drift:                                0.032494      0.011182      0.001738
```

So E = −798.4188 − (−783.4832) − (−15.0644) = 0.129 eV, against PET-MAD's 0.000. The largest force on the molecule's atoms is 0.14 eV/Å.

## Result

| Molecule | PET-MAD (eV) | DFT at that geometry, where checked (eV) | Closest contacts (Å) |
| --- | --- | --- | --- |
| H₂O | −0.41 | −0.36 | O–Zr 2.37, H–Cl 2.59 |
| CO₂ | −0.34 | −0.16 | C–N 3.24, O–N 3.39 |
| NH₃ | −0.34 | −0.16 | H–Cl 2.89, N–N 3.55 |
| CO | −0.21 |  | C–Cl 3.51, O–Cl 3.60 |
| H₂O, split | 0.00 | 0.13 | H–Cl 1.29, O–Zr 1.93 |

DFT differs from PET-MAD by +0.05, +0.18, +0.18 and +0.13 eV. The largest in size, 0.18 eV, is taken as PET-MAD's error bar for the molecules that were checked.

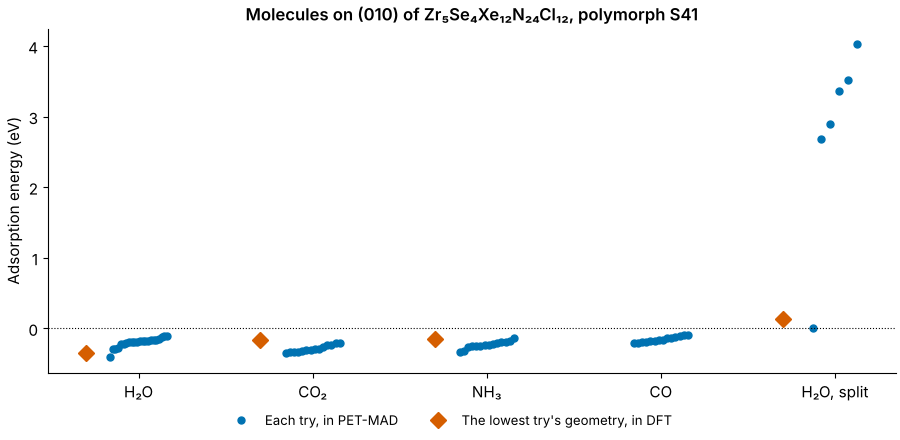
The adsorption energy at the end of each try that counts. Below zero the molecule is bound.

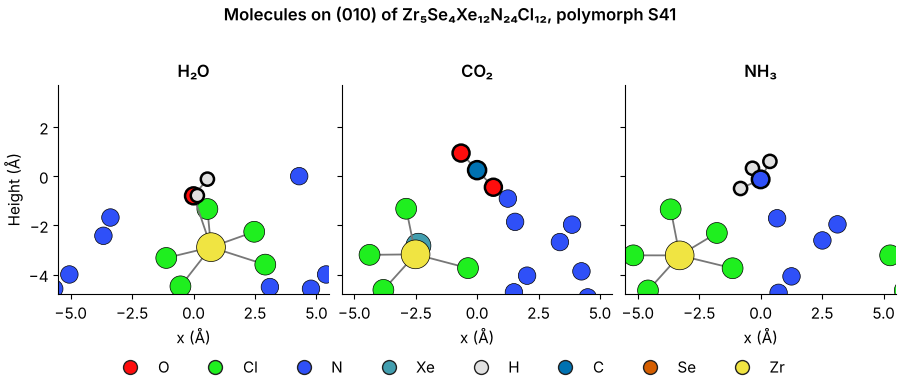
The geometries of the most strongly bound molecules in PET-MAD, seen along y, with a slice of the slab 7.2 Å deep. The molecule's atoms have heavy outlines and are drawn in front, and heights are from the face's outermost atom, which can lie outside the slice.

## Limits

These are static energies at 0 K for one molecule in each cell, with no zero-point energy or entropy. No barrier to splitting was calculated, and a search from random starts can miss the lowest site. Molecules with a spin, such as O₂, were left out, as PET-MAD has none. CO₂ was only started straight, and its lowest try stayed nearly so. Bent and bonded to the face, it might bind far more strongly. Under H₂O, split, an atom of the face moves 2.7 Å.
